# Inelastic neutron scattering: Mn3Sn2SO9, polymorph S1

The nominal charges in Mn3Sn2SO9 are Mn +4, Sn +4, S -2 and O -2.

The phonons here are calculated in the learned interatomic potential that was used for the structure search.

A neutron that creates a phonon loses that phonon's energy, so the scattering at each momentum transfer Q maps the spectrum. For one mode of angular frequency ω and eigenvector e, the strength is |Σ b·exp(−Q·U·Q/2)·(Q·e)/√m|²·(n + 1)·ħ/(2ω). Σ runs over the primitive cell's N atoms, b is the natural element's coherent scattering length in pymatgen's table, U the atom's mean square displacement, m its mass and n the mode's occupation. The dynamical matrix is taken at Q with the atoms' positions in its phases, so e already holds the phase factor through which the atoms interfere. S(Q, E) is the sum of the strengths in an energy bin, averaged over the directions of Q, and divided by N and by the bin's width. Modes under 0.1 THz are left out.

## Polymorph S1

The phonons are the learned potential's, from a supercell of 3360 atoms. In each of 40 shells of Q, 0.25 1/Å thick, 100 vectors were drawn at random. The table gives S(Q, E) in thousandths of fm² per meV and atom, averaged over ranges of Q in 1/Å. Empty rows are skipped. Below the optical modes the scattering comes from few of the vectors, and is the least sure. Warming fills the low modes, but its thermal factor also weakens every one-phonon line, so the warm spectrum can lie under the cold one at high energies.

| Energy (meV) | 20 K, Q 0 to 2 | 20 K, Q 2 to 4 | 20 K, Q 4 to 6 | 20 K, Q 6 to 8 | 20 K, Q 8 to 10 | 300 K, Q 2 to 10 |
| --- | --- | --- | --- | --- | --- | --- |
| 0.0 to 2.6 | 0.3 | 3.5 | 4.6 | 9.9 | 24.0 | 85.2 |
| 2.6 to 5.2 | 0.6 | 4.5 | 15.1 | 36.9 | 40.6 | 122.9 |
| 5.2 to 7.7 | 0.7 | 7.5 | 19.2 | 35.4 | 48.2 | 94.6 |
| 7.7 to 10.3 | 0.9 | 9.9 | 25.2 | 47.4 | 63.2 | 95.2 |
| 10.3 to 12.9 | 1.6 | 14.8 | 41.8 | 70.4 | 110.3 | 118.4 |
| 12.9 to 15.5 | 2.5 | 19.3 | 54.5 | 91.9 | 143.0 | 127.3 |
| 15.5 to 18.1 | 2.6 | 18.9 | 49.3 | 84.3 | 131.8 | 103.1 |
| 18.1 to 20.7 | 2.0 | 14.6 | 41.1 | 66.9 | 105.3 | 77.1 |
| 20.7 to 23.2 | 1.1 | 9.3 | 24.4 | 42.7 | 64.6 | 45.3 |
| 23.2 to 25.8 | 0.9 | 8.3 | 22.0 | 39.9 | 58.6 | 39.1 |
| 25.8 to 28.4 | 1.1 | 11.5 | 30.6 | 54.1 | 81.6 | 50.9 |
| 28.4 to 31.0 | 1.3 | 11.5 | 31.2 | 54.7 | 81.6 | 48.9 |
| 31.0 to 33.6 | 0.9 | 10.8 | 27.8 | 47.7 | 72.6 | 42.3 |
| 33.6 to 36.1 | 0.8 | 10.4 | 26.0 | 45.6 | 70.4 | 38.9 |
| 36.1 to 38.7 | 1.0 | 11.1 | 25.8 | 50.7 | 71.7 | 40.3 |
| 38.7 to 41.3 | 1.2 | 11.3 | 26.8 | 47.5 | 71.9 | 37.8 |
| 41.3 to 43.9 | 0.8 | 7.3 | 18.7 | 35.1 | 50.0 | 27.1 |
| 43.9 to 46.5 | 0.3 | 3.0 | 8.0 | 16.2 | 21.3 | 11.7 |
| 46.5 to 49.1 | 0.9 | 6.5 | 17.4 | 32.9 | 47.5 | 24.8 |
| 49.1 to 51.6 | 0.8 | 7.3 | 18.1 | 32.2 | 49.3 | 25.1 |
| 51.6 to 54.2 | 0.7 | 5.8 | 15.8 | 29.8 | 43.1 | 22.0 |
| 54.2 to 56.8 | 0.6 | 5.0 | 13.1 | 22.0 | 33.6 | 17.0 |
| 56.8 to 59.4 | 0.4 | 2.6 | 6.9 | 11.7 | 18.3 | 9.0 |
| 59.4 to 62.0 | 0.7 | 4.8 | 12.5 | 22.4 | 33.6 | 16.5 |
| 62.0 to 64.6 | 1.2 | 6.8 | 19.9 | 34.6 | 52.3 | 23.6 |
| 64.6 to 67.1 | 1.4 | 7.0 | 19.9 | 36.5 | 53.7 | 24.6 |
| 67.1 to 69.7 | 1.0 | 5.2 | 14.2 | 24.6 | 37.9 | 18.1 |
| 69.7 to 72.3 | 1.2 | 5.9 | 15.4 | 27.0 | 44.0 | 20.2 |
| 72.3 to 74.9 | 0.4 | 2.2 | 5.9 | 9.9 | 15.4 | 7.3 |
| 74.9 to 77.5 | 1.0 | 4.5 | 12.0 | 20.5 | 32.3 | 15.0 |
| 77.5 to 80.0 | 1.4 | 5.7 | 15.6 | 28.7 | 42.8 | 19.0 |
| 80.0 to 82.6 | 1.1 | 4.0 | 10.3 | 19.1 | 29.0 | 13.3 |
| 82.6 to 85.2 | 0.3 | 1.0 | 2.3 | 3.6 | 5.5 | 2.7 |
| 87.8 to 90.4 | 0.4 | 2.0 | 4.7 | 8.4 | 14.7 | 6.3 |
| 100.7 to 103.3 | 0.2 | 1.9 | 3.5 | 7.5 | 9.3 | 4.4 |
| 103.3 to 105.9 | 0.1 | 0.6 | 1.2 | 3.0 | 3.6 | 1.6 |
| 105.9 to 108.4 | 0.0 | 0.3 | 0.6 | 1.1 | 1.2 | 0.6 |
| 108.4 to 111.0 | 0.1 | 0.5 | 1.0 | 2.2 | 3.1 | 1.3 |
| 111.0 to 113.6 | 0.3 | 2.0 | 4.1 | 9.2 | 11.3 | 5.1 |
| 113.6 to 116.2 | 0.0 | 0.0 | 0.0 | 0.1 | 0.1 | 0.1 |
| 126.5 to 129.1 | 0.0 | 0.2 | 0.4 | 0.8 | 1.0 | 0.4 |
| 129.1 to 131.7 | 0.3 | 2.0 | 4.0 | 8.4 | 10.9 | 4.4 |

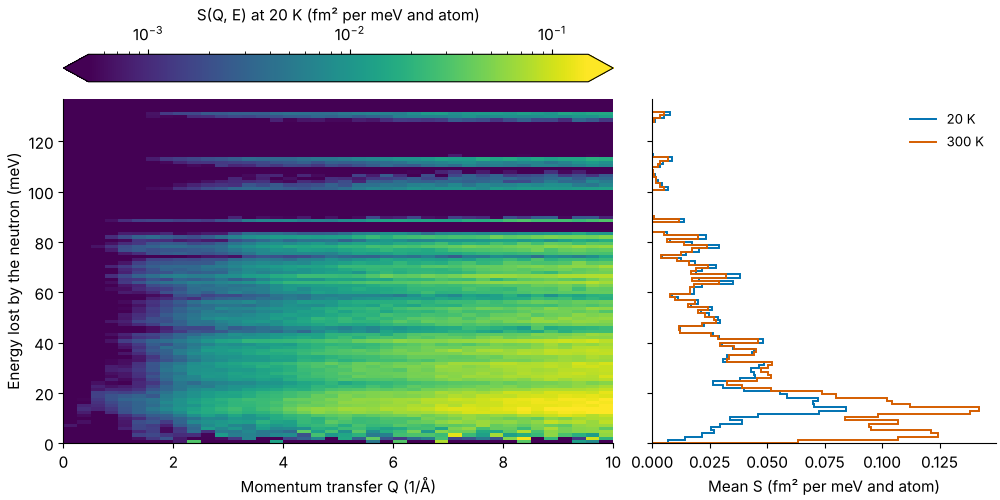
The coherent one-phonon scattering by a powder of S1 at 20 K (left, on a logarithmic scale), and its mean over Q from 2 to 10 1/Å at two temperatures (right). The speckle comes from sampling 100 vectors in each shell of Q.

These are the peaks of the mean spectrum at 20 K. A peak is a bin, 1.29 meV wide, that stands over three combined standard errors above the dip between it and any higher one. The search starts after the first bin that lies wholly above 0.1 THz, and at most the ten highest are listed.

| Energy (meV) | THz | S (fm² per meV and atom) | Standard error of S over ten batches of directions |
| --- | --- | --- | --- |
| 13.6 | 3.28 | 0.0841 | ±0.0019 |
| 31.6 | 7.65 | 0.0485 | ±0.0008 |
| 36.8 | 8.90 | 0.0444 | ±0.0012 |
| 40.7 | 9.83 | 0.0482 | ±0.0010 |
| 48.4 | 11.71 | 0.0295 | ±0.0007 |
| 53.6 | 12.96 | 0.0260 | ±0.0005 |
| 63.9 | 15.45 | 0.0353 | ±0.0007 |
| 66.5 | 16.08 | 0.0381 | ±0.0003 |
| 70.4 | 17.01 | 0.0277 | ±0.0006 |
| 78.1 | 18.89 | 0.0292 | ±0.0003 |

## Limits

As a test, six supercells were drawn from the harmonic phonons' own distribution of displacements, with zero-point motion. This is the rms force that the harmonic constants miss in them, as a share of the whole, at the first of 100, 300 and 600 K where it passes 40%. The test's supercell is smaller than the phonons', and has harmonic constants of its own. A large share need not shift an element's mean frequency much.

| T (K) | All atoms of S1 | O | S | Mn | Sn |
| --- | --- | --- | --- | --- | --- |
| 600 | 31% | 31% | 28% | 42% | 27% |

The bars cover the sampling alone. Incoherent scattering, absorption, scattering by several phonons and the modes' widths are left out, as is which Q and E an instrument can reach. For Mn in S1 42% of the rms force isn't harmonic at 600 K, so that element's motion is rough from there. No separate long-range electric term is added to the phonons, so the splitting of longitudinal from transverse optical modes is missing at Γ and rough near it. The potential has no spins, and magnetic scattering is left out.
